# Bound pairs of defects: Sr3Sn2Mo7O28, polymorph F1

The nominal charges in Sr3Sn2Mo7O28 are Sr +2, Sn +4, Mo +6 and O -2.

Defects of opposite charge attract, and two antisites that undo each other can sit side by side. So the cheapest neutral exchanges or pairs of vacancies were put in one cell and relaxed, the first on its chosen site and the second on the nearest site of its kind. A vacancy near its own interstitial wasn't tried. Such a pair may heal, but where it doesn't it can be much cheaper than the two apart. Such a cell is neutral, but its dipole still meets its images. That is taken away as for two point charges, of the size that the two have when apart, in the static permittivity, and half of it joins the error bar, taken at their nominal charges if those are larger.

The supercell of 80 atoms, the settings of VASP's r²SCAN+rVV10, the formation energy and the crystal's chemical potentials are those of the native point defects. There the perfect cell's energy was −1058.4011 eV, and HSE06's band edges gave E_v = 1.949 eV and a gap of 3.85 eV.

## The O vacancy with the Sr vacancy

The two sites are 3.91 Å apart in the perfect crystal. VASP printed this energy after each step of the relaxation, in eV, and then these last iterations.

```
   1 F= -.10228399E+04 E0= -.10228399E+04  d E =-.652680E-20
   1 F= -.10260158E+04 E0= -.10260158E+04  d E =-.102602E+04
   2 F= -.10261213E+04 E0= -.10261213E+04  d E =-.102612E+04
   3 F= -.10265336E+04 E0= -.10265336E+04  d E =-.102653E+04
   4 F= -.10264315E+04 E0= -.10264315E+04  d E =-.102643E+04
   5 F= -.10269452E+04 E0= -.10269452E+04  d E =-.102695E+04
   6 F= -.10270102E+04 E0= -.10270102E+04  d E =-.102701E+04
   7 F= -.10270002E+04 E0= -.10270002E+04  d E =-.102700E+04
   8 F= -.10269786E+04 E0= -.10269786E+04  d E =-.102698E+04
   9 F= -.10271121E+04 E0= -.10271121E+04  d E =-.102711E+04
  10 F= -.10271738E+04 E0= -.10271738E+04  d E =-.102717E+04
  11 F= -.10271895E+04 E0= -.10271895E+04  d E =-.102719E+04
  12 F= -.10272308E+04 E0= -.10272308E+04  d E =-.102723E+04
  13 F= -.10273111E+04 E0= -.10273111E+04  d E =-.102731E+04
  14 F= -.10274047E+04 E0= -.10274047E+04  d E =-.102740E+04
  15 F= -.10274529E+04 E0= -.10274529E+04  d E =-.102745E+04
  16 F= -.10274492E+04 E0= -.10274492E+04  d E =-.102745E+04
  17 F= -.10274734E+04 E0= -.10274734E+04  d E =-.102747E+04
  18 F= -.10275764E+04 E0= -.10275764E+04  d E =-.102758E+04
  19 F= -.10275788E+04 E0= -.10275788E+04  d E =-.102758E+04
  20 F= -.10276484E+04 E0= -.10276484E+04  d E =-.102765E+04
  21 F= -.10276364E+04 E0= -.10276364E+04  d E =-.102764E+04
  22 F= -.10276857E+04 E0= -.10276857E+04  d E =-.102769E+04
  23 F= -.10276648E+04 E0= -.10276648E+04  d E =-.102766E+04
  24 F= -.10277305E+04 E0= -.10277305E+04  d E =-.102773E+04
  25 F= -.10277366E+04 E0= -.10277366E+04  d E =-.102774E+04
  26 F= -.10277454E+04 E0= -.10277454E+04  d E =-.102775E+04
  27 F= -.10277466E+04 E0= -.10277466E+04  d E =-.102775E+04
  28 F= -.10277528E+04 E0= -.10277528E+04  d E =-.102775E+04
  29 F= -.10277523E+04 E0= -.10277523E+04  d E =-.102775E+04
  30 F= -.10277562E+04 E0= -.10277562E+04  d E =-.102776E+04
  31 F= -.10277551E+04 E0= -.10277551E+04  d E =-.102776E+04
  32 F= -.10277578E+04 E0= -.10277578E+04  d E =-.102776E+04
   1 F= -.10277569E+04 E0= -.10277569E+04  d E =-.177130E-21

       N       E                     dE             d eps       ncg     rms          rms(c)
...
DAV:   3    -0.102776716812E+04    0.92317E-01   -0.51802E-01   784   0.211E+00    0.961E-01
DAV:   4    -0.102776034215E+04    0.68260E-02   -0.13782E-01   732   0.980E-01    0.533E-01
DAV:   5    -0.102775676851E+04    0.35736E-02   -0.56095E-02   736   0.550E-01    0.256E-01
DAV:   6    -0.102775700481E+04   -0.23631E-03   -0.75688E-03   784   0.218E-01    0.172E-01
DAV:   7    -0.102775695905E+04    0.45765E-04   -0.25792E-03   752   0.121E-01    0.113E-01
DAV:   8    -0.102775688522E+04    0.73830E-04   -0.41676E-04   392   0.626E-02
   1 F= -.10277569E+04 E0= -.10277569E+04  d E =-.177130E-21

  free  energy   TOTEN  =     -1027.75688522 eV
  energy  without entropy=    -1027.75688522  energy(sigma->0) =    -1027.75688522
```

With the other k-point the same atoms gave this.

```
   1 F= -.10277663E+04 E0= -.10277663E+04  d E =-.702672E-36
```

Among the native defects, the two relaxed states gave these values.

| State | E_defect − E_perfect (eV) | Far atoms' constant (V) | E_corr (eV) | E_f against the pure elements, at E_F = 0 (eV) |
|---|---|---|---|---|
| O vacancy at +2 | −0.840 | 0.105 | 0.342 | −2.28 |
| Sr vacancy at −2 | 31.091 | 0.138 | 0.829 | 13.19 |

The pair's cell lies −1027.7569 − (−1058.4011) = 30.644 eV from the perfect one, and its largest force ended at 0.144 eV/Å. The relaxation and the second sampling of k took 30 min of wall time on 16 CPU cores. Far apart the two are cheapest at charges +2 and −2, where they cost (−0.840) + (0.342) + (31.091) + (0.829) = 31.423 eV, counting each one's difference and its correction. Two such point charges attract by 1.125 eV among their images and by 1.028 eV alone, so +0.098 eV is added to the pair's cell. Their binding energy is 31.423 − (30.742) = 0.68 ± 0.30 eV, where a positive value means that they attract. The error bar covers the k-points, the corrections and the three relaxations, and leaves out strain between images and the functional. With the removed atoms returned to their reservoirs, the pair costs 1.82 eV when O-rich and 1.82 eV when O-poor.

At the undoped crystal's Fermi level at 600 K a lone defect can take another charge. In their lowest charges there, the two cost 2.50 eV when O-rich and 1.93 eV when O-poor, so against those the neutral pair is bound by 0.68 and 0.11 eV. A charged pair wasn't tried, and could bind more.

## The Mo-on-Sn antisite with the Sn-on-Mo antisite

The two sites are 3.29 Å apart in the perfect crystal. VASP printed this energy after each step of the relaxation, in eV, and then these last iterations.

```
   1 F= -.10506470E+04 E0= -.10506470E+04  d E =-.361283E-04
   1 F= -.10547831E+04 E0= -.10547831E+04  d E =-.105478E+04
   2 F= -.10539720E+04 E0= -.10539720E+04  d E =-.105397E+04
   3 F= -.10552578E+04 E0= -.10552578E+04  d E =-.105526E+04
   4 F= -.10553020E+04 E0= -.10553020E+04  d E =-.105530E+04
   5 F= -.10556498E+04 E0= -.10556498E+04  d E =-.105565E+04
   6 F= -.10557627E+04 E0= -.10557627E+04  d E =-.105576E+04
   7 F= -.10560864E+04 E0= -.10560864E+04  d E =-.105609E+04
   8 F= -.10557455E+04 E0= -.10557455E+04  d E =-.105575E+04
   9 F= -.10562968E+04 E0= -.10562968E+04  d E =-.105630E+04
  10 F= -.10562786E+04 E0= -.10562786E+04  d E =-.105628E+04
  11 F= -.10563705E+04 E0= -.10563705E+04  d E =-.105637E+04
  12 F= -.10563180E+04 E0= -.10563180E+04  d E =-.105632E+04
  13 F= -.10565040E+04 E0= -.10565040E+04  d E =-.105650E+04
  14 F= -.10563685E+04 E0= -.10563685E+04  d E =-.105637E+04
  15 F= -.10565530E+04 E0= -.10565530E+04  d E =-.105655E+04
  16 F= -.10565057E+04 E0= -.10565057E+04  d E =-.105651E+04
  17 F= -.10565860E+04 E0= -.10565860E+04  d E =-.105659E+04
  18 F= -.10565730E+04 E0= -.10565730E+04  d E =-.105657E+04
  19 F= -.10565959E+04 E0= -.10565959E+04  d E =-.105660E+04
  20 F= -.10565765E+04 E0= -.10565765E+04  d E =-.105658E+04
  21 F= -.10566077E+04 E0= -.10566077E+04  d E =-.105661E+04
  22 F= -.10565830E+04 E0= -.10565830E+04  d E =-.105658E+04
  23 F= -.10566195E+04 E0= -.10566195E+04  d E =-.105662E+04
  24 F= -.10566125E+04 E0= -.10566125E+04  d E =-.105661E+04
  25 F= -.10566255E+04 E0= -.10566255E+04  d E =-.105663E+04
  26 F= -.10566178E+04 E0= -.10566178E+04  d E =-.105662E+04
  27 F= -.10566289E+04 E0= -.10566289E+04  d E =-.105663E+04
  28 F= -.10566203E+04 E0= -.10566203E+04  d E =-.105662E+04
  29 F= -.10566305E+04 E0= -.10566305E+04  d E =-.105663E+04
  30 F= -.10566222E+04 E0= -.10566222E+04  d E =-.105662E+04
  31 F= -.10566283E+04 E0= -.10566283E+04  d E =-.105663E+04
  32 F= -.10566115E+04 E0= -.10566115E+04  d E =-.105661E+04
   1 F= -.10566120E+04 E0= -.10566120E+04  d E =-.503616E-27
   1 F= -.10566310E+04 E0= -.10566310E+04  d E =-.218621E-43

       N       E                     dE             d eps       ncg     rms          rms(c)
DAV:   1    -0.105663102590E+04   -0.10566E+04   -0.32805E-04   384   0.421E-02    0.152E-02
DAV:   2    -0.105663103458E+04   -0.86718E-05   -0.88803E-05   336   0.233E-02    0.171E-02
DAV:   3    -0.105663103855E+04   -0.39688E-05   -0.38650E-05   336   0.161E-02
   1 F= -.10566310E+04 E0= -.10566310E+04  d E =-.218621E-43

  free  energy   TOTEN  =     -1056.63103855 eV
  energy  without entropy=    -1056.63103855  energy(sigma->0) =    -1056.63103855
```

With the other k-point the same atoms gave this.

```
   1 F= -.10566409E+04 E0= -.10566409E+04  d E =-.210501E-13
```

Among the native defects, the two relaxed states gave these values.

| State | E_defect − E_perfect (eV) | Far atoms' constant (V) | E_corr (eV) | E_f against the pure elements, at E_F = 0 (eV) |
|---|---|---|---|---|
| Mo-on-Sn antisite at +2 | −11.375 | 0.172 | 0.209 | −5.72 |
| Sn-on-Mo antisite at −2 | 13.483 | −0.101 | 0.351 | 8.39 |

The pair's cell lies −1056.6310 − (−1058.4011) = 1.770 eV from the perfect one, and its largest force ended at 0.073 eV/Å. The relaxation and the second sampling of k took 45 min of wall time on 16 CPU cores. Far apart the two are cheapest at charges +2 and −2, where they cost (−11.375) + (0.209) + (13.483) + (0.351) = 2.667 eV, counting each one's difference and its correction. Two such point charges attract by 1.162 eV among their images and by 1.092 eV alone, so +0.070 eV is added to the pair's cell. Their binding energy is 2.667 − (1.840) = 0.83 ± 0.48 eV, where a positive value means that they attract. The error bar covers the k-points, the corrections and the three relaxations, and leaves out strain between images and the functional. An exchange adds and removes nothing, so the pair costs 1.84 eV under any conditions.

At the undoped crystal's Fermi level at 600 K a lone defect can take another charge. In their lowest charges there, the two cost 2.67 eV when O-rich and 2.12 eV when O-poor, so against those the neutral pair is bound by 0.83 and 0.28 eV. A charged pair wasn't tried, and could bind more.

## The Sn-on-Sr antisite with the Sr-on-Sn antisite

The two sites are 4.42 Å apart in the perfect crystal. VASP printed this energy after each step of the relaxation, in eV, and then these last iterations.

```
   1 F= -.10467644E+04 E0= -.10467595E+04  d E =-.982561E-02
   1 F= -.10516431E+04 E0= -.10516431E+04  d E =-.105164E+04
   2 F= -.10539915E+04 E0= -.10539915E+04  d E =-.105399E+04
   3 F= -.10541683E+04 E0= -.10541683E+04  d E =-.105417E+04
   4 F= -.10547394E+04 E0= -.10547394E+04  d E =-.105474E+04
   5 F= -.10541767E+04 E0= -.10541767E+04  d E =-.105418E+04
   6 F= -.10551224E+04 E0= -.10551224E+04  d E =-.105512E+04
   7 F= -.10551044E+04 E0= -.10551044E+04  d E =-.105510E+04
   8 F= -.10552172E+04 E0= -.10552172E+04  d E =-.105522E+04
   9 F= -.10551513E+04 E0= -.10551513E+04  d E =-.105515E+04
  10 F= -.10553467E+04 E0= -.10553467E+04  d E =-.105535E+04
  11 F= -.10553423E+04 E0= -.10553423E+04  d E =-.105534E+04
  12 F= -.10553697E+04 E0= -.10553697E+04  d E =-.105537E+04
  13 F= -.10553608E+04 E0= -.10553608E+04  d E =-.105536E+04
  14 F= -.10553890E+04 E0= -.10553890E+04  d E =-.105539E+04
  15 F= -.10553725E+04 E0= -.10553725E+04  d E =-.105537E+04
  16 F= -.10554194E+04 E0= -.10554194E+04  d E =-.105542E+04
  17 F= -.10554090E+04 E0= -.10554090E+04  d E =-.105541E+04
  18 F= -.10554375E+04 E0= -.10554375E+04  d E =-.105544E+04
  19 F= -.10554041E+04 E0= -.10554041E+04  d E =-.105540E+04
  20 F= -.10554473E+04 E0= -.10554473E+04  d E =-.105545E+04
  21 F= -.10554443E+04 E0= -.10554443E+04  d E =-.105544E+04
  22 F= -.10554529E+04 E0= -.10554529E+04  d E =-.105545E+04
  23 F= -.10554487E+04 E0= -.10554487E+04  d E =-.105545E+04
  24 F= -.10554554E+04 E0= -.10554554E+04  d E =-.105546E+04
  25 F= -.10554518E+04 E0= -.10554518E+04  d E =-.105545E+04
  26 F= -.10554564E+04 E0= -.10554564E+04  d E =-.105546E+04
   1 F= -.10554548E+04 E0= -.10554548E+04  d E =-.200845E-11

       N       E                     dE             d eps       ncg     rms          rms(c)
...
DAV:   2    -0.105549702652E+04    0.86640E-01   -0.49991E-01   704   0.215E+00    0.128E+00
DAV:   3    -0.105546049477E+04    0.36532E-01   -0.18774E-01   856   0.126E+00    0.714E-01
DAV:   4    -0.105545643015E+04    0.40646E-02   -0.56444E-02   840   0.623E-01    0.378E-01
DAV:   5    -0.105545487183E+04    0.15583E-02   -0.18468E-02   720   0.333E-01    0.215E-01
DAV:   6    -0.105545494089E+04   -0.69058E-04   -0.42173E-03   896   0.159E-01    0.138E-01
DAV:   7    -0.105545481143E+04    0.12946E-03   -0.78600E-04   560   0.774E-02
   1 F= -.10554548E+04 E0= -.10554548E+04  d E =-.200845E-11

  free  energy   TOTEN  =     -1055.45481143 eV
  energy  without entropy=    -1055.45481143  energy(sigma->0) =    -1055.45481143
```

With the other k-point the same atoms gave this.

```
   1 F= -.10554507E+04 E0= -.10554507E+04  d E =-.105395E-30
```

Among the native defects, the two relaxed states gave these values.

| State | E_defect − E_perfect (eV) | Far atoms' constant (V) | E_corr (eV) | E_f against the pure elements, at E_F = 0 (eV) |
|---|---|---|---|---|
| Sn-on-Sr antisite at +2 | −13.009 | 0.040 | 0.474 | 0.87 |
| Sr-on-Sn antisite at −2 | 15.378 | −0.046 | 0.460 | 2.44 |

The pair's cell lies −1055.4548 − (−1058.4011) = 2.946 eV from the perfect one, and its largest force ended at 0.136 eV/Å. The relaxation and the second sampling of k took 25 min of wall time on 16 CPU cores. Far apart the two are cheapest at charges +2 and −2, where they cost (−13.009) + (0.474) + (15.378) + (0.460) = 3.302 eV, counting each one's difference and its correction. Two such point charges attract by 1.244 eV among their images and by 0.973 eV alone, so +0.272 eV is added to the pair's cell. Their binding energy is 3.302 − (3.218) = 0.08 ± 0.40 eV, where a positive value means that they attract. The error bar covers the k-points, the corrections and the three relaxations, and leaves out strain between images and the functional. An exchange adds and removes nothing, so the pair costs 3.22 eV under any conditions.

At the undoped crystal's Fermi level at 600 K a lone defect can take another charge. In their lowest charges there, the two cost 3.30 eV when O-rich and 1.87 eV when O-poor, so against those the neutral pair is bound by 0.08 and −1.34 eV. A charged pair wasn't tried, and could bind more.

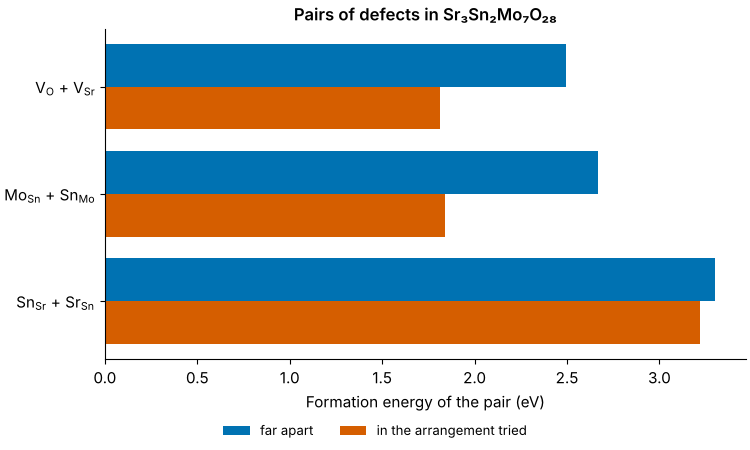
Each neutral pair's formation energy with its two defects far apart, and with the second on the nearest site of its kind to the first one's chosen site, which needn't be the closest pair in the crystal. The difference is their binding energy. A subscript is the site.

One arrangement of each pair was tried: the first defect on its chosen site, and the second on the nearest to that, which needn't be its own best. Another may bind more strongly.
